# Work function: SiMo3H22, polymorph S38

The slabs' levels are VASP's, in r²SCAN+rVV10.

The nominal charges in SiMo3H22 are Si +4, Mo +6 and H -1.

## Set-up

The slabs are cut from polymorph S38, as DFT relaxed it. The slabs are those of the surface energies, with the same indices.

As it is calculated here, without spin or U, the crystal is a metal, so it has a work function and no band edges. That is the energy from the Fermi level to the vacuum just outside a face.

## The (001) face

The slab has 52 atoms in 1 repeat of the crystal, and as cut is 36.8 Å thick. No thicker one was run in DFT.

This is VASP's electrostatic energy of an electron, averaged over planes, on the slab's own zero. Each pair is a height above the slab's middle in Å and the energy in eV.

```
−25.17 3.480; −24.67 3.480; −24.17 3.480; −23.67 3.479; −23.17 3.479; −22.67 3.479; −22.17 3.478; −21.67 3.477; −21.17 3.475; −20.67 3.474; −20.17 3.469; −19.67 3.448; −19.17 3.326; −18.67 2.634; −18.17 1.691; −17.67 2.287; −17.17 2.564; −16.67 1.693; −16.17 2.126; −15.67 2.326; −15.17 1.741; −14.67 2.305; −14.17 2.391; −13.67 2.084; −13.17 1.837; −12.67 0.904; −12.17 2.260; −11.67 3.047; −11.17 1.920; −10.67 −0.518; −10.17 −5.028; −9.67 −16.551; −9.17 −20.685; −8.67 −8.830; −8.17 −6.689; −7.67 −15.358; −7.17 −20.679; −6.67 −13.307; −6.17 −7.091; −5.67 −15.293; −5.17 −21.471; −4.67 −11.005; −4.17 −8.604; −3.67 −16.088; −3.17 −18.839; −2.67 −13.185; −2.17 −5.040; −1.67 0.013; −1.17 2.761; −0.67 3.203; −0.17 2.143; 0.33 1.679; 0.83 2.190; 1.33 2.069; 1.83 2.433; 2.33 2.425; 2.83 2.175; 3.33 2.523; 3.83 2.627; 4.33 2.196; 4.83 2.405; 5.33 2.859; 5.83 2.026; 6.33 2.145; 6.83 2.725; 7.33 2.052; 7.83 2.182; 8.33 2.722; 8.83 2.054; 9.33 2.178; 9.83 2.687; 10.33 2.093; 10.83 2.211; 11.33 2.688; 11.83 2.047; 12.33 2.188; 12.83 2.608; 13.33 2.144; 13.83 2.296; 14.33 2.841; 14.83 2.193; 15.33 2.204; 15.83 2.864; 16.33 2.168; 16.83 1.972; 17.33 2.731; 17.83 2.112; 18.33 1.905; 18.83 3.043; 19.33 3.491; 19.83 3.564; 20.33 3.573; 20.83 3.572; 21.33 3.570; 21.83 3.568; 22.33 3.567; 22.83 3.565; 23.33 3.564; 23.83 3.564; 24.33 3.563; 24.83 3.563; 25.33 3.563
```

The vacuum level, read 1.5 Å from the cell's edge, is 3.480 eV below the slab and 3.563 above it. It changes by 0.001 eV over the next 0.7 Å inward.

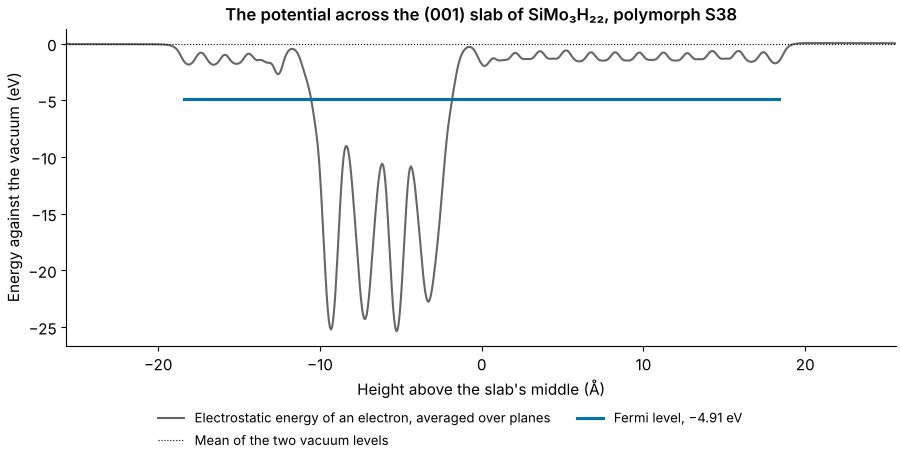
The potential across the (001) slab in r²SCAN+rVV10, with its Fermi level.

```
 E-fermi :  -1.3899     XC(G=0):  -5.6553     alpha+bet : -4.4163
```

The slab's Fermi level is −1.390 eV, so its work function is 4.87 and 4.95 eV below and above.

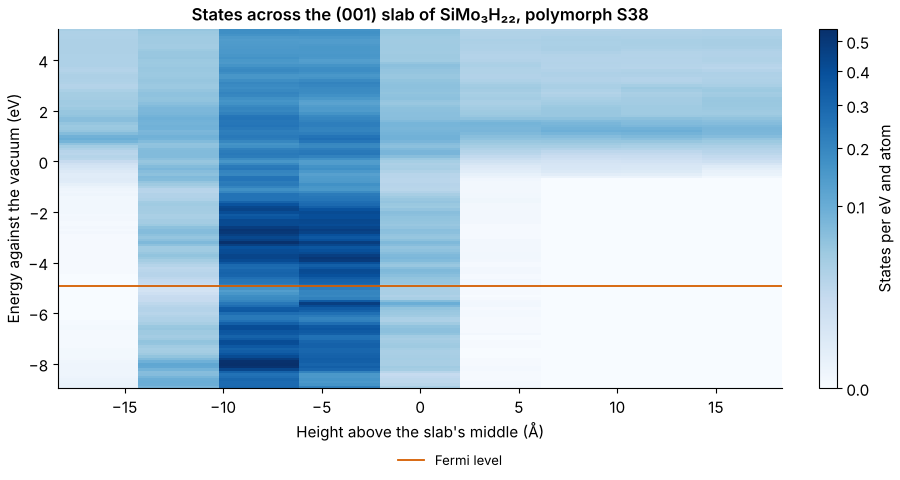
The density of states in slices across the (001) slab in r²SCAN+rVV10, counting only what lies within the atoms' spheres, with each atom shared between its two nearest slices. It comes from a 11×7×1 mesh with each level broadened by a Gaussian of 0.1 eV, so edges are blurred and a wide band can show false dips. The colour scale is stretched at its low end, so that faint states show.

To test the mesh, the starting geometry of (001) is run on 11×7×1 and on 15×9×1. The Fermi level and the planar averages, on each in turn:

```
 E-fermi :  -1.3899     XC(G=0):  -5.6553     alpha+bet : -4.4163

−24.17 3.480; −22.67 3.479; −21.17 3.475; −19.67 3.448; −18.17 1.691; −16.67 1.693; −15.17 1.741; −13.67 2.084; −12.17 2.260; −10.67 −0.518; −9.17 −20.685; −7.67 −15.358; −6.17 −7.091; −4.67 −11.005; −3.17 −18.839; −1.67 0.013; −0.17 2.143; 1.33 2.069; 2.83 2.175; 4.33 2.196; 5.83 2.026; 7.33 2.052; 8.83 2.054; 10.33 2.093; 11.83 2.047; 13.33 2.144; 14.83 2.193; 16.33 2.168; 17.83 2.112; 19.33 3.491; 20.83 3.572; 22.33 3.567; 23.83 3.564

 E-fermi :  -1.3918     XC(G=0):  -5.6556     alpha+bet : -4.4171

−24.17 3.484; −22.67 3.483; −21.17 3.480; −19.67 3.452; −18.17 1.695; −16.67 1.696; −15.17 1.744; −13.67 2.087; −12.17 2.264; −10.67 −0.514; −9.17 −20.682; −7.67 −15.357; −6.17 −7.089; −4.67 −11.003; −3.17 −18.835; −1.67 0.014; −0.17 2.142; 1.33 2.068; 2.83 2.173; 4.33 2.194; 5.83 2.024; 7.33 2.049; 8.83 2.052; 10.33 2.091; 11.83 2.045; 13.33 2.141; 14.83 2.190; 16.33 2.165; 17.83 2.108; 19.33 3.487; 20.83 3.568; 22.33 3.561; 23.83 3.558
```

The work function is 3.522 − (−1.390) = 4.912 eV on the first, and 3.521 − (−1.392) = 4.913 on the second.

## Result and limits

In r²SCAN+rVV10 the work function is 4.87 and 4.95 eV on the two sides of (001). On (001) a finer mesh changes it by 0.00 eV. Where a face was relaxed in DFT, its error bar adds that to its last step's change in quadrature, and leaves out the slab's thickness and the functional. The faces are clean and in vacuum. Water, adsorbates or another termination add dipoles, which would move these levels. Spin–orbit coupling is left out.
